# Field gradients at the nuclei: KLuBr4, polymorph S2

The nominal charges in KLuBr4 are K +1, Lu +3 and Br -1.

A nucleus with a spin above 1/2 isn't spherical, so its energy depends on its direction in the gradient of the electric field at its site. That gradient is a traceless tensor, zero at a cubic site, and comes mostly from the atom's own p and d electrons close to the nucleus. It is therefore a sensitive mark of how a site is bonded. Its principal values are ordered so that |Vxx| ≤ |Vyy| ≤ |Vzz|, and it is described by Vzz and the asymmetry η = |Vxx − Vyy|/|Vzz|. The sign of Vzz means little where η is near 1.

VASP finds the tensor from the all-electron density that the PAW method rebuilds inside each atom. The structures are held as they were relaxed in r²SCAN+rVV10, and the dispersion term, which hardly touches the density, is left out here. Each run is made in r²SCAN and again in LAK, a meta-GGA of another design, and the difference is the error bar. Each functional has its own zero of total energy, so the two energies can't be compared. The bar shows how far a value hangs on the functional, and leaves out the error of the structure, vibrations and spin–orbit coupling. Like atoms' values are averaged. A gradient under 0.005×10²¹ V/m² is within the numerical noise, and gets no η or coupling.

The coupling C_Q = eQVzz/h sets the levels of H = h C_Q [3Iz² − I(I + 1) + η(Ix² − Iy²)]/(4I(2I − 1)), whose transitions in no magnetic field are the lines of quadrupole resonance. Nuclear constants, which are inputs: ³⁹K, spin 3/2, Q = 60.3 mb; ⁷⁹Br, spin 3/2, Q = 308.7 mb; ¹⁷⁵Lu, spin 7/2, Q = 3490 mb.

Polymorph S2 has the space group P21/c and 24 atoms in its cell.

For reference, K2LuBr5 and LuBr3 are relaxed in the same way and put through the same calculation. They made up the lowest mixture of competing phases at 0 K in the learned potential of the structure search. DFT may favour another mixture, so a sample that split could hold other phases, with other spectra.

## KLuBr4, polymorph S2

Within 0.02 Å its space group is P21/c, and its cell of 24 atoms has these vectors in Å, which fix x, y and z: a₁ = (0.0000, -6.7037, 0.0000); a₂ = (-7.1263, 0.0000, -0.0263); a₃ = (-2.1868, 0.0000, -16.9331). Each atom's number in VASP's tables for this cell (a supercell has its own), its site and its fractional coordinates are:

```
  1 K1    0.37633 0.04257 0.32499
  2 K1    0.87633 0.45743 0.17501
  3 K1    0.62367 0.95743 0.67501
  4 K1    0.12367 0.54257 0.82499
  5 Br1   0.41975 0.25439 0.48518
  6 Br2   0.58511 0.81207 0.07779
  7 Br1   0.58025 0.74561 0.51482
  8 Br2   0.41489 0.18793 0.92221
  9 Br2   0.08511 0.68793 0.42221
 10 Br1   0.91975 0.24561 0.01482
 11 Br2   0.91489 0.31207 0.57779
 12 Br1   0.08025 0.75439 0.98519
 13 Br3   0.88429 0.19114 0.35274
 14 Br4   0.08049 0.86255 0.19841
 15 Br3   0.11571 0.80886 0.64726
 16 Br4   0.91951 0.13745 0.80159
 17 Br4   0.58049 0.63745 0.30159
 18 Br3   0.38429 0.30886 0.14726
 19 Br4   0.41951 0.36255 0.69841
 20 Br3   0.61571 0.69114 0.85274
 21 Lu1   0.75139 0.46638 0.43189
 22 Lu1   0.25139 0.03362 0.06811
 23 Lu1   0.24861 0.53362 0.56811
 24 Lu1   0.74861 0.96638 0.93189
```

| Site | Atoms in the cell | Neighbours (within 1.2 times either atom's nearest, as they are or scaled by covalent radii, with no atom but hydrogen between; a cation among anions lists only those) |
| --- | --- | --- |
| K1 | 4 | 8 Br at 3.27–3.88 Å |
| Br1 | 4 | 2 Lu at 2.77–2.83 Å; 1 K at 3.31 Å; 1 K at 3.88 Å |
| Br2 | 4 | 2 Lu at 2.73–2.81 Å; 1 K at 3.44 Å |
| Br3 | 4 | 1 Lu at 2.68 Å; 3 K at 3.36–3.62 Å |
| Br4 | 4 | 1 Lu at 2.65 Å; 2 K at 3.27–3.31 Å |
| Lu1 | 4 | 6 Br at 2.65–2.83 Å |

The main run is in r²SCAN, on a 4×4×2 mesh of k-points. Its settings, its last cycles and its gradients are:

```
ENCUT = 600
LASPH = True
EDIFF = 4.8e-06
ISMEAR = 0
SIGMA = 0.03
METAGGA = R2SCAN
LEFG = True

       N       E                     dE             d eps       ncg     rms          rms(c)
DAV:   9    -0.447916286281E+03   -0.30734E-04   -0.25723E-05  5685   0.194E-02    0.708E-03
DAV:  10    -0.447916300103E+03   -0.13823E-04   -0.49058E-06  3780   0.112E-02    0.248E-03
DAV:  11    -0.447916299375E+03    0.72861E-06   -0.28241E-06  3510   0.121E-02
   1 F= -.44791630E+03 E0= -.44791630E+03  d E =-.187371E-52

Electric field gradients (V/A^2)
---------------------------------------------------------------------
 ion       V_xx      V_yy      V_zz      V_xy      V_xz      V_yz
---------------------------------------------------------------------
   1      -1.657     2.220    -0.564     0.403    -4.142    -2.912
   2      -1.657     2.220    -0.564    -0.403    -4.142     2.912
   3      -1.657     2.220    -0.564     0.403    -4.142    -2.912
   4      -1.657     2.220    -0.564    -0.403    -4.142     2.912
   5      30.436    11.528   -41.964    23.485    42.703   -74.249
   6     -36.294    22.416    13.877   -76.115   -47.476   -45.854
   7      30.436    11.528   -41.964    23.485    42.703   -74.249
   8     -36.294    22.416    13.877   -76.115   -47.476   -45.854
   9     -36.294    22.416    13.877    76.115   -47.476    45.854
  10      30.436    11.528   -41.964   -23.485    42.703    74.249
  11     -36.294    22.416    13.877    76.115   -47.476    45.854
  12      30.436    11.528   -41.964   -23.485    42.703    74.249
  13      17.268    -1.554   -15.714   -21.698    59.229   -33.481
  14     -16.409   -26.416    42.825    24.596   -36.744   -42.637
  15      17.268    -1.554   -15.714   -21.698    59.229   -33.481
  16     -16.409   -26.416    42.825    24.596   -36.744   -42.637
  17     -16.409   -26.416    42.825   -24.596   -36.744    42.637
  18      17.268    -1.554   -15.714    21.698    59.229    33.481
  19     -16.409   -26.416    42.825   -24.596   -36.744    42.637
  20      17.268    -1.554   -15.714    21.698    59.229    33.481
  21       1.417    34.312   -35.729     9.306     4.104   -31.495
  22       1.417    34.312   -35.729    -9.306     4.104    31.495
  23       1.417    34.312   -35.729     9.306     4.104   -31.495
  24       1.417    34.312   -35.729    -9.306     4.104    31.495
```

For an error bar it is repeated in LAK, on a 4×4×2 mesh of k-points. Its settings, its last cycles and its gradients are:

```
ENCUT = 600
LASPH = True
EDIFF = 4.8e-06
ISMEAR = 0
SIGMA = 0.03
METAGGA = LAK
LEFG = True

       N       E                     dE             d eps       ncg     rms          rms(c)
DAV:   9     0.447081519276E+03   -0.16679E-04   -0.78234E-06  4455   0.129E-02    0.354E-03
DAV:  10     0.447081525196E+03    0.59208E-05   -0.23439E-06  3705   0.122E-02    0.134E-03
DAV:  11     0.447081522870E+03   -0.23265E-05   -0.12976E-06  3525   0.771E-03
   1 F= 0.44708152E+03 E0= 0.44708152E+03  d E =-.156028E-54

Electric field gradients (V/A^2)
---------------------------------------------------------------------
 ion       V_xx      V_yy      V_zz      V_xy      V_xz      V_yz
---------------------------------------------------------------------
   1      -1.764     2.162    -0.398     0.601    -4.018    -2.642
   2      -1.764     2.162    -0.398    -0.601    -4.018     2.642
   3      -1.764     2.162    -0.398     0.601    -4.018    -2.642
   4      -1.764     2.162    -0.398    -0.601    -4.018     2.642
   5      28.494    12.068   -40.563    23.746    40.590   -72.769
   6     -34.327    20.615    13.712   -74.823   -43.592   -46.233
   7      28.494    12.068   -40.563    23.746    40.590   -72.769
   8     -34.327    20.615    13.712   -74.823   -43.592   -46.233
   9     -34.327    20.615    13.712    74.823   -43.592    46.233
  10      28.494    12.068   -40.563   -23.746    40.590    72.769
  11     -34.327    20.615    13.712    74.823   -43.592    46.233
  12      28.494    12.068   -40.563   -23.746    40.590    72.769
  13      15.371    -1.715   -13.657   -17.854    58.437   -31.893
  14     -15.092   -25.773    40.865    21.057   -36.651   -42.726
  15      15.371    -1.715   -13.657   -17.854    58.437   -31.893
  16     -15.092   -25.773    40.865    21.057   -36.651   -42.726
  17     -15.092   -25.773    40.865   -21.057   -36.651    42.726
  18      15.371    -1.715   -13.657    17.854    58.437    31.893
  19     -15.092   -25.773    40.865   -21.057   -36.651    42.726
  20      15.371    -1.715   -13.657    17.854    58.437    31.893
  21       1.247    37.164   -38.411     8.733     5.366   -34.451
  22       1.247    37.164   -38.411    -8.733     5.366    34.451
  23       1.247    37.164   -38.411     8.733     5.366   -34.451
  24       1.247    37.164   -38.411    -8.733     5.366    34.451
```

At Lu1, atom 21 of the table, the tensor's principal values are 1.31, 47.53 and -48.84 V/Å². As 1 V/Å² is 10²⁰ V/m², Vzz = -4.884×10²¹ V/m², and η = |0.131 − (4.753)|/4.884 = 0.95. Its coupling is C_Q = eQVzz/h = 0.02418 × (3490) × (-4.884) = -412.155 MHz.

| Site | Atoms | Vzz (10²¹ V/m²) | η |
| --- | --- | --- | --- |
| K1 | 4 | -0.565 ± 0.027 | 0.85 ± 0.03 |
| Br1 | 4 | -11.077 ± 0.302 | 0.18 ± 0.01 |
| Br2 | 4 | -12.025 ± 0.376 | 0.29 ± 0.03 |
| Br3 | 4 | +7.984 ± 0.387 | 0.61 ± 0.05 |
| Br4 | 4 | +8.253 ± 0.216 | 0.19 ± 0.02 |
| Lu1 | 4 | -4.884 ± 0.415 | 0.95 ± 0.01 |

| Site | Nucleus | C_Q (MHz) | Lines with no applied or hyperfine field (MHz) |
| --- | --- | --- | --- |
| K1 | ³⁹K | -0.824 ± 0.039 | 0.460 |
| Br1 | ⁷⁹Br | -82.7 ± 2.3 | 41.6 |
| Br2 | ⁷⁹Br | -89.8 ± 2.8 | 45.5 |
| Br3 | ⁷⁹Br | +59.6 ± 2.9 | 31.6 |
| Br4 | ⁷⁹Br | +61.6 ± 1.6 | 31.0 |
| Lu1 | ¹⁷⁵Lu | -412.2 ± 35.0 | 75.7, 54.9, 79.8 |

## K2LuBr5, a competing phase

Within 0.02 Å its space group is Pnma, and its cell of 32 atoms has these vectors in Å, which fix x, y and z: a₁ = (0.0000, 0.0000, -8.2729); a₂ = (0.0000, -8.8894, 0.0000); a₃ = (-12.9923, 0.0000, 0.0000). Each atom's number in VASP's tables for this cell (a supercell has its own), its site and its fractional coordinates are:

```
  1 K1    0.42718 0.50820 0.32953
  2 K1    0.57282 0.49180 0.67047
  3 K1    0.92718 0.49180 0.17047
  4 K1    0.57282 0.00820 0.67047
  5 K1    0.07282 0.50820 0.82953
  6 K1    0.42718 0.99180 0.32953
  7 K1    0.07282 0.99180 0.82953
  8 K1    0.92718 0.00820 0.17047
  9 Br1   0.60775 0.25000 0.18452
 10 Br1   0.39225 0.75000 0.81548
 11 Br1   0.10775 0.75000 0.31548
 12 Br1   0.89225 0.25000 0.68452
 13 Br2   0.32839 0.54600 0.06787
 14 Br2   0.67161 0.45400 0.93213
 15 Br2   0.82839 0.45400 0.43213
 16 Br2   0.67161 0.04600 0.93213
 17 Br2   0.17161 0.54600 0.56787
 18 Br2   0.32839 0.95400 0.06787
 19 Br2   0.17161 0.95400 0.56787
 20 Br2   0.82839 0.04600 0.43213
 21 Br3   0.07750 0.25000 0.00905
 22 Br3   0.92250 0.75000 0.99095
 23 Br3   0.57750 0.75000 0.49095
 24 Br3   0.42250 0.25000 0.50905
 25 Br4   0.14892 0.25000 0.29758
 26 Br4   0.85108 0.75000 0.70242
 27 Br4   0.64892 0.75000 0.20242
 28 Br4   0.35108 0.25000 0.79758
 29 Lu1   0.42261 0.25000 0.00584
 30 Lu1   0.57739 0.75000 0.99416
 31 Lu1   0.92261 0.75000 0.49416
 32 Lu1   0.07739 0.25000 0.50584
```

| Site | Atoms in the cell | Neighbours (within 1.2 times either atom's nearest, as they are or scaled by covalent radii, with no atom but hydrogen between; a cation among anions lists only those) |
| --- | --- | --- |
| K1 | 8 | 9 Br at 3.25–3.76 Å |
| Br1 | 4 | 1 Lu at 2.78 Å; 4 K at 3.32–3.41 Å |
| Br2 | 8 | 2 Lu at 2.86–2.91 Å; 3 K at 3.51–3.76 Å |
| Br3 | 4 | 1 Lu at 2.86 Å; 4 K at 3.25–3.27 Å |
| Br4 | 4 | 1 Lu at 2.77 Å; 4 K at 3.27 Å |
| Lu1 | 4 | 7 Br at 2.77–2.91 Å |

The main run is in r²SCAN, on a 3×3×2 mesh of k-points. Its settings, its last cycles and its gradients are:

```
ENCUT = 600
LASPH = True
EDIFF = 6.4e-06
ISMEAR = 0
SIGMA = 0.03
METAGGA = R2SCAN
LEFG = True

       N       E                     dE             d eps       ncg     rms          rms(c)
DAV:   7    -0.550934073341E+03   -0.25717E-04   -0.78706E-05  3825   0.315E-02    0.998E-03
DAV:   8    -0.550934096977E+03   -0.23636E-04   -0.73922E-06  2385   0.174E-02    0.320E-03
DAV:   9    -0.550934102622E+03   -0.56449E-05   -0.72184E-06  2340   0.127E-02
   1 F= -.55093410E+03 E0= -.55093410E+03  d E =-.179994E-25

Electric field gradients (V/A^2)
---------------------------------------------------------------------
 ion       V_xx      V_yy      V_zz      V_xy      V_xz      V_yz
---------------------------------------------------------------------
   1       0.045    -5.054     5.009    -0.333    -0.741    -5.272
   2       0.045    -5.054     5.009    -0.333    -0.741    -5.272
   3       0.045    -5.054     5.009    -0.333     0.741     5.272
   4       0.045    -5.054     5.009     0.333    -0.741     5.272
   5       0.045    -5.054     5.009    -0.333     0.741     5.272
   6       0.045    -5.054     5.009     0.333    -0.741     5.272
   7       0.045    -5.054     5.009     0.333     0.741    -5.272
   8       0.045    -5.054     5.009     0.333     0.741    -5.272
   9      41.082   -58.950    17.868    -0.000    72.722     0.000
  10      41.082   -58.950    17.868    -0.000    72.722     0.000
  11      41.082   -58.950    17.868    -0.000   -72.722     0.000
  12      41.082   -58.950    17.868    -0.000   -72.722     0.000
  13     -52.266    98.235   -45.969     0.320   -52.632    30.548
  14     -52.266    98.235   -45.969     0.320   -52.632    30.548
  15     -52.266    98.235   -45.969     0.320    52.632   -30.548
  16     -52.266    98.235   -45.969    -0.320   -52.632   -30.548
  17     -52.266    98.235   -45.969     0.320    52.632   -30.548
  18     -52.266    98.235   -45.969    -0.320   -52.632   -30.548
  19     -52.266    98.235   -45.969    -0.320    52.632    30.548
  20     -52.266    98.235   -45.969    -0.320    52.632    30.548
  21     -44.714   -78.057   122.771     0.000    -5.941    -0.000
  22     -44.714   -78.057   122.771     0.000    -5.941     0.000
  23     -44.714   -78.057   122.771     0.000     5.941    -0.000
  24     -44.714   -78.057   122.771     0.000     5.941    -0.000
  25      92.368   -15.042   -77.327    -0.000   -33.643     0.000
  26      92.368   -15.042   -77.327     0.000   -33.643    -0.000
  27      92.368   -15.042   -77.327     0.000    33.643    -0.000
  28      92.368   -15.042   -77.327     0.000    33.643     0.000
  29      -6.046    19.817   -13.770    -0.000   -65.163    -0.000
  30      -6.046    19.817   -13.770    -0.000   -65.163    -0.000
  31      -6.046    19.817   -13.770    -0.000    65.163    -0.000
  32      -6.046    19.817   -13.770    -0.000    65.163     0.000
```

For an error bar it is repeated in LAK, on a 3×3×2 mesh of k-points. Its settings, its last cycles and its gradients are:

```
ENCUT = 600
LASPH = True
EDIFF = 6.4e-06
ISMEAR = 0
SIGMA = 0.03
METAGGA = LAK
LEFG = True

       N       E                     dE             d eps       ncg     rms          rms(c)
DAV:   8     0.500213341654E+03    0.43308E-04   -0.94001E-05  3255   0.301E-02    0.127E-02
DAV:   9     0.500213351757E+03    0.10103E-04   -0.22432E-05  3270   0.224E-02    0.540E-03
DAV:  10     0.500213351947E+03    0.19054E-06   -0.57146E-06  2295   0.115E-02
   1 F= 0.50021335E+03 E0= 0.50021335E+03  d E =-.163089E-32

Electric field gradients (V/A^2)
---------------------------------------------------------------------
 ion       V_xx      V_yy      V_zz      V_xy      V_xz      V_yz
---------------------------------------------------------------------
   1       0.046    -5.036     4.990    -0.341    -0.905    -5.109
   2       0.046    -5.036     4.990    -0.341    -0.905    -5.109
   3       0.046    -5.036     4.990    -0.341     0.905     5.109
   4       0.046    -5.036     4.990     0.341    -0.905     5.109
   5       0.046    -5.036     4.990    -0.341     0.905     5.109
   6       0.046    -5.036     4.990     0.341    -0.905     5.109
   7       0.046    -5.036     4.990     0.341     0.905    -5.109
   8       0.046    -5.036     4.990     0.341     0.905    -5.109
   9      39.211   -57.990    18.779    -0.000    72.068     0.000
  10      39.211   -57.990    18.779    -0.000    72.068     0.000
  11      39.211   -57.990    18.779    -0.000   -72.068     0.000
  12      39.211   -57.990    18.779    -0.000   -72.068     0.000
  13     -49.795    96.517   -46.722     0.640   -52.019    27.752
  14     -49.795    96.517   -46.722     0.640   -52.019    27.752
  15     -49.795    96.517   -46.722     0.640    52.019   -27.752
  16     -49.795    96.517   -46.722    -0.640   -52.019   -27.752
  17     -49.795    96.517   -46.722     0.640    52.019   -27.752
  18     -49.795    96.517   -46.722    -0.640   -52.019   -27.752
  19     -49.795    96.517   -46.722    -0.640    52.019    27.752
  20     -49.795    96.517   -46.722    -0.640    52.019    27.752
  21     -44.234   -78.182   122.416     0.000    -3.900    -0.000
  22     -44.234   -78.182   122.416     0.000    -3.900     0.000
  23     -44.234   -78.182   122.416    -0.000     3.900    -0.000
  24     -44.234   -78.182   122.416     0.000     3.900    -0.000
  25      90.166   -13.042   -77.124    -0.000   -33.661     0.000
  26      90.166   -13.042   -77.124     0.000   -33.661    -0.000
  27      90.166   -13.042   -77.124     0.000    33.661    -0.000
  28      90.166   -13.042   -77.124     0.000    33.661     0.000
  29      -9.018    23.464   -14.446    -0.000   -70.792     0.000
  30      -9.018    23.464   -14.446    -0.000   -70.792     0.000
  31      -9.018    23.464   -14.446    -0.000    70.792    -0.000
  32      -9.018    23.464   -14.446    -0.000    70.792     0.000
```

At Lu1, atom 29 of the table, the tensor's principal values are 19.82, 55.37 and -75.19 V/Å². As 1 V/Å² is 10²⁰ V/m², Vzz = -7.519×10²¹ V/m², and η = |1.982 − (5.537)|/7.519 = 0.47. Its coupling is C_Q = eQVzz/h = 0.02418 × (3490) × (-7.519) = -634.473 MHz.

| Site | Atoms | Vzz (10²¹ V/m²) | η |
| --- | --- | --- | --- |
| K1 | 8 | -0.736 ± 0.012 | 0.99 ± <0.01 |
| Br1 | 4 | +10.312 ± 0.133 | 0.14 ± <0.01 |
| Br2 | 8 | +10.517 ± 0.287 | 0.98 ± 0.02 |
| Br3 | 4 | +12.298 ± 0.047 | 0.27 ± 0.01 |
| Br4 | 4 | +9.879 ± 0.211 | 0.70 ± 0.03 |
| Lu1 | 4 | -7.519 ± 0.739 | 0.47 ± 0.04 |

| Site | Nucleus | C_Q (MHz) | Lines with no applied or hyperfine field (MHz) |
| --- | --- | --- | --- |
| K1 | ³⁹K | -1.07 ± 0.02 | 0.62 |
| Br1 | ⁷⁹Br | +77.0 ± 1.0 | 38.6 |
| Br2 | ⁷⁹Br | +78.5 ± 2.1 | 45.1 |
| Br3 | ⁷⁹Br | +91.8 ± 0.4 | 46.5 |
| Br4 | ⁷⁹Br | +73.7 ± 1.6 | 39.7 |
| Lu1 | ¹⁷⁵Lu | -634.5 ± 62.4 | 72.5, 84.1, 132.8 |

## LuBr3, a competing phase

Within 0.02 Å its space group is C2/m, and its cell of 8 atoms has these vectors in Å, which fix x, y and z: a₁ = (-2.2938, 0.0000, 6.3716); a₂ = (3.4633, -5.9871, 0.0058); a₃ = (3.4633, 5.9871, 0.0058). Each atom's number in VASP's tables for this cell (a supercell has its own), its site and its fractional coordinates are:

```
  1 Br1   0.75523 0.41927 0.07064
  2 Br1   0.75523 0.07064 0.41927
  3 Br2   0.24961 0.22940 0.22940
  4 Br2   0.75039 0.77060 0.77060
  5 Br1   0.24477 0.92936 0.58072
  6 Br1   0.24477 0.58072 0.92936
  7 Lu1   0.00000 0.83356 0.16644
  8 Lu1   0.00000 0.16644 0.83356
```

| Site | Atoms in the cell | Neighbours (within 1.2 times either atom's nearest, as they are or scaled by covalent radii, with no atom but hydrogen between; a cation among anions lists only those) |
| --- | --- | --- |
| Br1 | 4 | 2 Lu at 2.74 Å |
| Br2 | 2 | 2 Lu at 2.75 Å |
| Lu1 | 2 | 6 Br at 2.74 Å |

The main run is in r²SCAN, on a 4×4×4 mesh of k-points. Its settings, its last cycles and its gradients are:

```
ENCUT = 600
LASPH = True
EDIFF = 1.6e-06
ISMEAR = 0
SIGMA = 0.03
METAGGA = R2SCAN
LEFG = True

       N       E                     dE             d eps       ncg     rms          rms(c)
DAV:   6    -0.172419744878E+03    0.11907E-03   -0.15079E-04  4352   0.108E-01    0.114E-02
DAV:   7    -0.172419799292E+03   -0.54414E-04   -0.17873E-05  3904   0.303E-02    0.443E-03
DAV:   8    -0.172419800396E+03   -0.11042E-05   -0.48593E-06  2704   0.344E-02
   1 F= -.17241980E+03 E0= -.17241980E+03  d E =-.112567E-10

Electric field gradients (V/A^2)
---------------------------------------------------------------------
 ion       V_xx      V_yy      V_zz      V_xy      V_xz      V_yz
---------------------------------------------------------------------
   1      36.997   -28.224    -8.773   -56.496   -38.420   -65.333
   2      36.997   -28.224    -8.773    56.496   -38.420    65.333
   3     -65.268    68.424    -3.155     0.000    76.752     0.000
   4     -65.268    68.424    -3.155     0.000    76.752     0.000
   5      36.997   -28.224    -8.773    56.496   -38.420    65.333
   6      36.997   -28.224    -8.773   -56.496   -38.420   -65.333
   7      -2.355    -4.039     6.394     0.000     1.032     0.000
   8      -2.355    -4.039     6.394     0.000     1.032     0.000
```

For an error bar it is repeated in LAK, on a 4×4×4 mesh of k-points. Its settings, its last cycles and its gradients are:

```
ENCUT = 600
LASPH = True
EDIFF = 1.6e-06
ISMEAR = 0
SIGMA = 0.03
METAGGA = LAK
LEFG = True

       N       E                     dE             d eps       ncg     rms          rms(c)
DAV:   6     0.196999427599E+03    0.97540E-05   -0.31396E-04  4448   0.134E-01    0.238E-02
DAV:   7     0.196999354148E+03   -0.73451E-04   -0.77821E-05  3512   0.530E-02    0.531E-03
DAV:   8     0.196999354372E+03    0.22348E-06   -0.44746E-06  3048   0.315E-02
   1 F= 0.19699935E+03 E0= 0.19699935E+03  d E =-.263443E-39

Electric field gradients (V/A^2)
---------------------------------------------------------------------
 ion       V_xx      V_yy      V_zz      V_xy      V_xz      V_yz
---------------------------------------------------------------------
   1      37.175   -27.322    -9.853   -55.864   -37.433   -63.599
   2      37.175   -27.322    -9.853    55.864   -37.433    63.599
   3     -64.293    67.953    -3.661    -0.000    74.756     0.000
   4     -64.293    67.953    -3.661    -0.000    74.756     0.000
   5      37.175   -27.322    -9.853    55.864   -37.433    63.599
   6      37.175   -27.322    -9.853   -55.864   -37.433   -63.599
   7      -2.362    -4.133     6.495    -0.000     1.064     0.000
   8      -2.362    -4.133     6.495    -0.000     1.064     0.000
```

At Lu1, atom 7 of the table, the tensor's principal values are -2.48, -4.04 and 6.51 V/Å². As 1 V/Å² is 10²⁰ V/m², Vzz = 0.651×10²¹ V/m², and η = |-0.248 − (-0.404)|/0.651 = 0.24. Its coupling is C_Q = eQVzz/h = 0.02418 × (3490) × (0.651) = 54.971 MHz.

| Site | Atoms | Vzz (10²¹ V/m²) | η |
| --- | --- | --- | --- |
| Br1 | 4 | -11.495 ± 0.236 | 0.21 ± 0.02 |
| Br2 | 2 | -11.701 ± 0.236 | 0.17 ± 0.02 |
| Lu1 | 2 | +0.651 ± 0.011 | 0.24 ± 0.01 |

| Site | Nucleus | C_Q (MHz) | Lines with no applied or hyperfine field (MHz) |
| --- | --- | --- | --- |
| Br1 | ⁷⁹Br | -85.8 ± 1.8 | 43.2 |
| Br2 | ⁷⁹Br | -87.3 ± 1.8 | 43.9 |
| Lu1 | ¹⁷⁵Lu | +55.0 ± 0.9 | 4.7, 7.6, 11.7 |

## Pictures

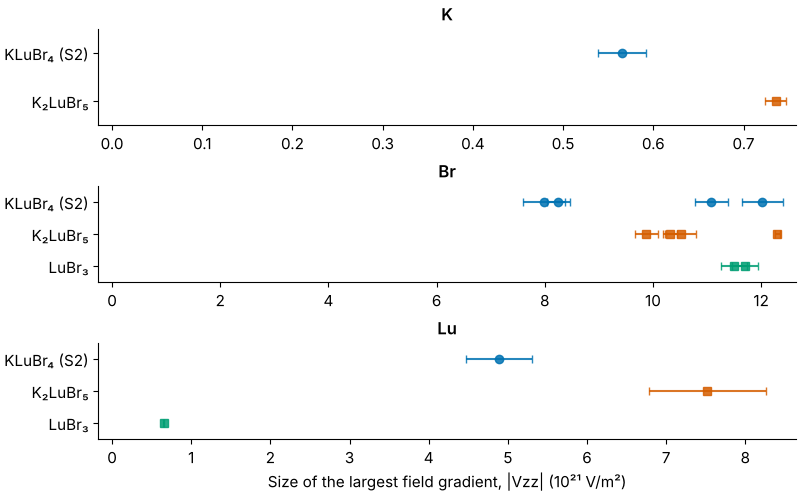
The size of the largest principal field gradient, |Vzz|, at each site of KLuBr4 (S2), as circles, and of its competing phases, as squares, in VASP's r²SCAN. A bar is the change to LAK. Each element has its own scale.

## Wall times

Each is the whole time from the start to the converged result. Like runs can differ several times over from one machine to another.

```
VASP, r²SCAN, field gradients, KLuBr4 (S2), 24 atoms, 600 eV, 4×4×2 k-points: 6.2 min on 60 virtual CPU cores (Intel(R) Xeon(R) Processor)
VASP, LAK, field gradients, KLuBr4 (S2), 24 atoms, 600 eV, 4×4×2 k-points: 5.4 min on 60 virtual CPU cores (Intel(R) Xeon(R) Processor)
VASP, r²SCAN, field gradients, K2LuBr5, 32 atoms, 600 eV, 3×3×2 k-points: 5.3 min on 60 virtual CPU cores (Intel(R) Xeon(R) Processor)
VASP, LAK, field gradients, K2LuBr5, 32 atoms, 600 eV, 3×3×2 k-points: 7.5 min on 60 virtual CPU cores (Intel(R) Xeon(R) Processor)
VASP, r²SCAN, field gradients, LuBr3, 8 atoms, 600 eV, 4×4×4 k-points: 2.3 min on 16 virtual CPU cores (AMD EPYC)
VASP, LAK, field gradients, LuBr3, 8 atoms, 600 eV, 4×4×4 k-points: 2.2 min on 16 virtual CPU cores (AMD EPYC)
```
